# Powder patterns and thermal motion: Na15TaVSbO15, polymorph F1

DFT here is VASP in r²SCAN+rVV10.

The nominal charges in Na15TaVSbO15 are Na +1, Ta +5, V +5, Sb +5 and O -2.

The phonons here are calculated in the learned interatomic potential that was used for the structure search.

A powder pattern is how a laboratory would recognise the phase. The lines' places follow from the cell by Bragg's law, λ = 2d sin θ, and their strengths from the structure factor F = Σ f·exp(−2π² g·U·g)·exp(2πi g·r), summed over the atoms. Here g is the reciprocal vector of length 1/d, r an atom's place, U its tensor of mean square displacements, and f its scattering strength. For X-rays f starts at the atomic number and falls with sin θ/λ, and for neutrons it's a fixed length, which doesn't grow with the atomic number. Both come from standard tables for neutral, natural atoms. The wavelength is set to λ = 1.5406 Å (copper Kα₁) throughout.

Polymorph F1's values are those of ordering F1-1 (Cm, 33 atoms) alone. It stands for 100% of the weight at 300 K, which is its own and that of any other orderings that weren't calculated and are assigned to it. It is periodic, so disorder among the sites isn't included.

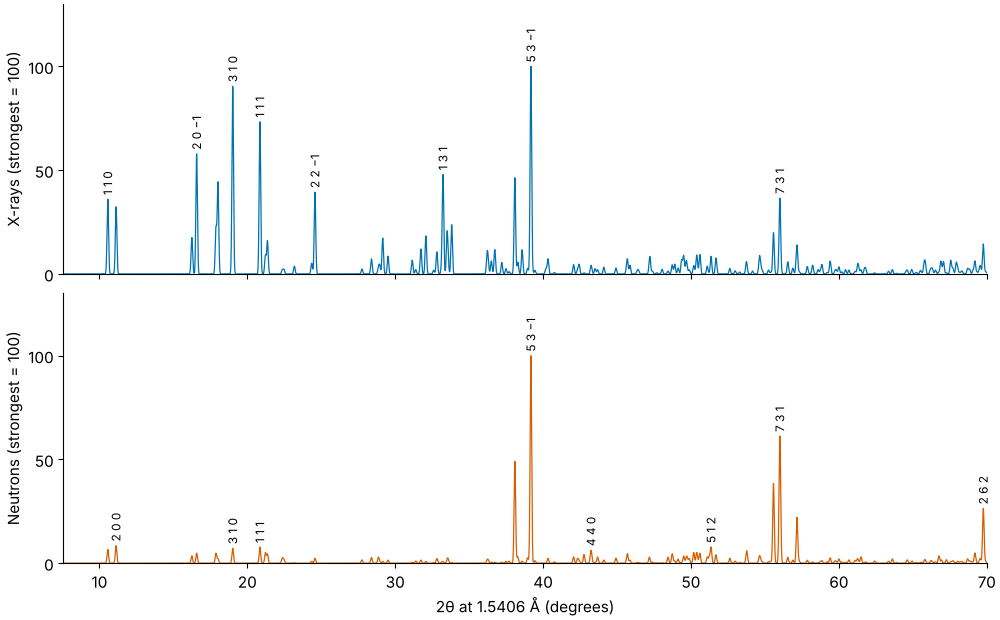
The calculated powder pattern of F1, for X-rays (top) and neutrons (bottom). Lines are given a full width of 0.12°, and some strong peaks are labelled, in the conventional cell of F1, by the reflection that adds the most at their top.

## Polymorph F1

DFT's static cell, in Cm, has a = 16.621, b = 9.765 and c = 5.695 Å, with α = 90.0°, β = 108.3° and γ = 90.0°. The thermal strain comes from the learned potential's phonons in twelve strained cells. To first order it is the elastic compliance times Σ E·γ/V, where E is a mode's energy with its zero-point part, γ its Grüneisen tensor and V the volume. At 300 K that gives 0.69%, 0.76% and 0.80% along a, b and c. The cell then has a = 16.736, b = 9.840 and c = 5.741 Å, with α = 90.0°, β = 108.3° and γ = 90.0°, which is 2.3% larger in volume. The fractional coordinates are left as DFT's.

### Thermal motion

An atom of mass m has U = Σ E·e·e*/(m·ω²), averaged over the mesh's wave vectors and summed over the branches, where E is a mode's energy with its zero-point part and e the atom's part of its eigenvector. These come from the learned potential's harmonic phonons, on a mesh of 10×6×6. A finite mesh misses a little of the longest waves' motion. At 300 K the distinct sites have the following, in Å², with B = 8π²U for the mean.

| Element and Wyckoff letter | x | y | z | Least U | Middle | Greatest | Mean U | B |
| --- | --- | --- | --- | --- | --- | --- | --- | --- |
| O a | 0.0507 | 0.0000 | 0.0632 | 0.0057 | 0.0087 | 0.0098 | 0.0081 | 0.64 |
| O b | 0.3885 | 0.1418 | 0.1681 | 0.0075 | 0.0103 | 0.0174 | 0.0117 | 0.92 |
| O a | 0.2044 | 0.0000 | 0.7655 | 0.0057 | 0.0074 | 0.0082 | 0.0071 | 0.56 |
| O a | 0.4867 | 0.0000 | 0.9122 | 0.0086 | 0.0255 | 0.0407 | 0.0249 | 1.97 |
| O a | 0.7156 | 0.0000 | 0.3697 | 0.0061 | 0.0091 | 0.0101 | 0.0084 | 0.67 |
| O b | 0.5506 | 0.6486 | 0.4982 | 0.0062 | 0.0073 | 0.0089 | 0.0075 | 0.59 |
| O b | 0.1985 | 0.1488 | 0.3318 | 0.0057 | 0.0072 | 0.0100 | 0.0076 | 0.60 |
| O a | 0.5310 | 0.0000 | 0.4345 | 0.0084 | 0.0122 | 0.0175 | 0.0127 | 1.00 |
| O b | 0.7302 | 0.1374 | 0.8473 | 0.0064 | 0.0081 | 0.0139 | 0.0095 | 0.75 |
| O b | 0.3695 | 0.6431 | 0.6879 | 0.0068 | 0.0078 | 0.0140 | 0.0095 | 0.75 |
| Na b | 0.7857 | 0.8077 | 0.2553 | 0.0096 | 0.0110 | 0.0141 | 0.0116 | 0.91 |
| Na b | 0.2897 | 0.1739 | 0.7413 | 0.0076 | 0.0115 | 0.0120 | 0.0104 | 0.82 |
| Na b | 0.4605 | 0.3352 | 0.0983 | 0.0093 | 0.0109 | 0.0200 | 0.0134 | 1.06 |
| Na b | 0.4630 | 0.1913 | 0.5940 | 0.0124 | 0.0132 | 0.0175 | 0.0144 | 1.13 |
| Na a | 0.9749 | 0.0000 | 0.6558 | 0.0076 | 0.0090 | 0.0109 | 0.0092 | 0.72 |
| Na b | 0.6306 | 0.8248 | 0.4527 | 0.0077 | 0.0102 | 0.0137 | 0.0105 | 0.83 |
| Na b | 0.6327 | 0.6549 | 0.9126 | 0.0080 | 0.0102 | 0.0168 | 0.0117 | 0.92 |
| Na a | 0.6372 | 0.0000 | 0.9522 | 0.0102 | 0.0129 | 0.0170 | 0.0134 | 1.06 |
| Na a | 0.2737 | 0.0000 | 0.1818 | 0.0079 | 0.0103 | 0.0119 | 0.0100 | 0.79 |
| V a | 0.4498 | 0.0000 | 0.1638 | 0.0067 | 0.0083 | 0.0089 | 0.0080 | 0.63 |
| Sb a | 0.1261 | 0.0000 | 0.4155 | 0.0040 | 0.0046 | 0.0051 | 0.0046 | 0.36 |
| Ta a | 0.7855 | 0.0000 | 0.6966 | 0.0049 | 0.0052 | 0.0061 | 0.0054 | 0.43 |

| T (K) | Mean U of O | Mean U of Na | Mean U of V | Mean U of Sb | Mean U of Ta |
| --- | --- | --- | --- | --- | --- |
| 0 | 0.0036 | 0.0039 | 0.0018 | 0.0009 | 0.0009 |
| 100 | 0.0049 | 0.0052 | 0.0031 | 0.0018 | 0.0020 |
| 200 | 0.0074 | 0.0083 | 0.0055 | 0.0031 | 0.0037 |
| 300 | 0.0102 | 0.0118 | 0.0080 | 0.0046 | 0.0054 |
| 400 | 0.0131 | 0.0153 | 0.0105 | 0.0060 | 0.0072 |
| 600 | 0.0192 | 0.0227 | 0.0156 | 0.0090 | 0.0107 |
| 900 | 0.0285 | 0.0337 | 0.0232 | 0.0134 | 0.0160 |

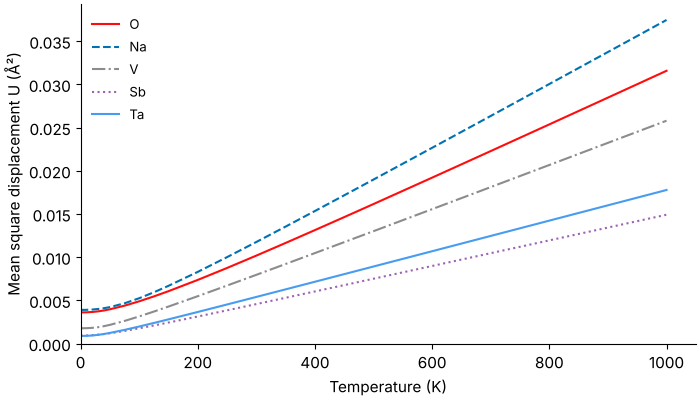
The harmonic mean square displacement along one direction in F1, averaged over directions and over each element's atoms. What remains at 0 K is zero-point motion.

### The strongest X-ray line, worked through

For 5 3 −1, d = 2.2979 Å, so 2θ = 39.17° and sin θ/λ = 0.2176 per Å. Each element's sum is over its atoms in the calculated cell of 33, and holds their phases and thermal factors.

| Element | f (electrons) | Sum, real part | Imaginary part |
| --- | --- | --- | --- |
| O | 5.33 | 0.900 | 11.741 |
| Na | 8.09 | 3.373 | 13.294 |
| V | 16.45 | 0.837 | 0.495 |
| Sb | 39.93 | 0.215 | 0.959 |
| Ta | 60.42 | 0.118 | 0.972 |

Adding f times each sum gives |F| = 282.1 electrons. The line's strength is |F|² times the number of equivalent reflections, 4, times the Lorentz and polarisation factor (1 + cos²2θ)/(sin²θ·cos θ) = 15.1. Neutrons have the same form without the factor 1 + cos²2θ.

### Lines

From 2θ = 3.1° to 70°, 170 distinct reflections reach 1% of the strongest for X-rays or for neutrons. These are the 150 strongest. Reflections that overlap are listed apart.

| h k l | d (Å) | 2θ (°) | Equivalents | X-ray F (electrons) | X-ray strength (strongest = 100) | Neutron F (fm) | Neutron strength (strongest = 100) |
| --- | --- | --- | --- | --- | --- | --- | --- |
| 1 1 0 | 8.3658 | 10.57 | 4 | 43.2 | 36.1 | 9.4 | 6.6 |
| 2 0 0 | 7.9454 | 11.13 | 2 | 61.0 | 32.4 | 15.9 | 8.5 |
| 0 0 1 | 5.4509 | 16.25 | 2 | 65.9 | 17.6 | 14.9 | 3.5 |
| 2 0 −1 | 5.3448 | 16.57 | 2 | 122.3 | 58.0 | 17.7 | 4.8 |
| 1 1 −1 | 4.9569 | 17.88 | 4 | 57.1 | 21.7 | 13.4 | 4.7 |
| 0 2 0 | 4.9199 | 18.02 | 2 | 115.8 | 43.8 | 12.7 | 2.1 |
| 3 1 0 | 4.6641 | 19.01 | 4 | 124.5 | 90.7 | 17.5 | 7.1 |
| 1 1 1 | 4.2567 | 20.85 | 4 | 123.3 | 73.5 | 19.9 | 7.7 |
| 2 2 0 | 4.1829 | 21.22 | 4 | 43.4 | 8.8 | 16.3 | 5.0 |
| 3 1 −1 | 4.1563 | 21.36 | 4 | 58.8 | 15.9 | 15.2 | 4.3 |
| 4 0 0 | 3.9727 | 22.36 | 2 | 30.6 | 2.0 | 16.9 | 2.5 |
| 2 0 1 | 3.9532 | 22.47 | 2 | 32.4 | 2.2 | 14.6 | 1.8 |
| 4 0 −1 | 3.8338 | 23.18 | 2 | 44.1 | 3.8 | 4.9 | 0.2 |
| 0 2 1 | 3.6522 | 24.35 | 4 | 38.3 | 5.1 | 7.7 | 0.9 |
| 2 2 −1 | 3.6198 | 24.57 | 4 | 107.3 | 39.5 | 12.8 | 2.3 |
| 1 3 0 | 3.2122 | 27.75 | 4 | 30.2 | 2.4 | 11.7 | 1.5 |
| 3 1 1 | 3.1410 | 28.39 | 4 | 53.8 | 7.3 | 16.0 | 2.8 |
| 4 2 0 | 3.0908 | 28.86 | 4 | 34.8 | 2.9 | 16.2 | 2.7 |
| 2 2 1 | 3.0817 | 28.95 | 4 | 39.8 | 3.8 | 8.0 | 0.7 |
| 5 1 −1 | 3.0605 | 29.16 | 4 | 85.1 | 17.3 | 9.0 | 0.8 |
| 5 1 0 | 3.0243 | 29.51 | 4 | 41.5 | 4.0 | 0.9 | 0.0 |
| 4 2 −1 | 3.0241 | 29.51 | 4 | 44.3 | 4.6 | 12.1 | 1.5 |
| 2 0 −2 | 2.8691 | 31.15 | 2 | 80.0 | 6.6 | 9.3 | 0.4 |
| 1 3 −1 | 2.8476 | 31.39 | 4 | 32.0 | 2.1 | 10.8 | 1.0 |
| 4 0 1 | 2.8172 | 31.74 | 2 | 109.9 | 12.0 | 18.4 | 1.5 |
| 3 3 0 | 2.7886 | 32.07 | 4 | 97.2 | 18.4 | 9.7 | 0.8 |
| 6 0 −1 | 2.7446 | 32.60 | 2 | 43.1 | 1.7 | 7.5 | 0.2 |
| 1 1 −2 | 2.7275 | 32.81 | 4 | 67.9 | 8.5 | 13.2 | 1.4 |
| 0 0 2 | 2.7255 | 32.83 | 2 | 49.9 | 2.3 | 14.1 | 0.8 |
| 3 1 −2 | 2.7005 | 33.15 | 4 | 47.4 | 4.1 | 7.6 | 0.5 |
| 1 3 1 | 2.6937 | 33.23 | 4 | 161.5 | 47.0 | 9.4 | 0.7 |
| 4 0 −2 | 2.6724 | 33.51 | 2 | 142.2 | 17.9 | 16.0 | 1.0 |
| 3 3 −1 | 2.6677 | 33.57 | 4 | 55.6 | 5.4 | 15.8 | 2.0 |
| 6 0 0 | 2.6485 | 33.82 | 2 | 165.6 | 23.8 | 7.7 | 0.2 |
| 2 2 −2 | 2.4784 | 36.21 | 4 | 76.6 | 8.8 | 13.6 | 1.3 |
| 1 1 2 | 2.4738 | 36.28 | 4 | 59.1 | 5.2 | 13.4 | 1.2 |
| 0 4 0 | 2.4599 | 36.50 | 2 | 92.4 | 6.3 | 11.9 | 0.5 |
| 4 2 1 | 2.4448 | 36.73 | 4 | 90.2 | 11.8 | 8.0 | 0.4 |
| 5 1 −2 | 2.4147 | 37.21 | 4 | 62.9 | 5.6 | 8.5 | 0.5 |
| 6 2 −1 | 2.3969 | 37.49 | 4 | 43.0 | 2.6 | 11.5 | 0.9 |
| 2 0 2 | 2.3607 | 38.09 | 2 | 261.7 | 45.8 | 124.7 | 48.7 |
| 2 4 0 | 2.3499 | 38.27 | 4 | 33.2 | 1.5 | 16.9 | 1.8 |
| 4 2 −2 | 2.3483 | 38.30 | 4 | 57.2 | 4.3 | 15.3 | 1.4 |
| 6 2 0 | 2.3320 | 38.58 | 4 | 72.9 | 6.9 | 11.5 | 0.8 |
| 3 3 1 | 2.3313 | 38.59 | 4 | 61.1 | 4.8 | 4.4 | 0.1 |
| 7 1 −1 | 2.3106 | 38.95 | 4 | 45.8 | 2.7 | 20.6 | 2.5 |
| 5 3 −1 | 2.2979 | 39.17 | 4 | 282.1 | 100.0 | 129.7 | 100.0 |
| 6 0 −2 | 2.2927 | 39.26 | 2 | 47.1 | 1.4 | 2.0 | 0.0 |
| 5 3 0 | 2.2824 | 39.45 | 4 | 37.6 | 1.8 | 14.1 | 1.2 |
| 0 4 1 | 2.2422 | 40.19 | 4 | 47.6 | 2.7 | 2.6 | 0.0 |
| 2 4 −1 | 2.2346 | 40.33 | 4 | 78.7 | 7.3 | 20.2 | 2.3 |
| 1 3 −2 | 2.1465 | 42.06 | 4 | 64.8 | 4.5 | 23.9 | 3.0 |
| 6 0 1 | 2.1335 | 42.33 | 2 | 42.9 | 1.0 | 22.6 | 1.3 |
| 2 2 2 | 2.1283 | 42.44 | 4 | 65.0 | 4.4 | 15.5 | 1.2 |
| 3 1 2 | 2.1126 | 42.77 | 4 | 22.8 | 0.5 | 28.6 | 4.2 |
| 4 4 0 | 2.0914 | 43.22 | 4 | 51.5 | 2.7 | 29.4 | 4.3 |
| 8 0 −1 | 2.0890 | 43.27 | 2 | 56.9 | 1.6 | 31.7 | 2.5 |
| 6 2 −2 | 2.0781 | 43.51 | 4 | 50.6 | 2.5 | 9.9 | 0.5 |
| 4 4 −1 | 2.0704 | 43.68 | 4 | 45.7 | 2.1 | 24.6 | 3.0 |
| 7 1 −2 | 2.0517 | 44.10 | 4 | 58.4 | 3.3 | 17.6 | 1.5 |
| 1 3 2 | 2.0161 | 44.93 | 4 | 55.5 | 2.9 | 22.8 | 2.4 |
| 8 0 0 | 1.9863 | 45.64 | 2 | 64.0 | 1.8 | 15.6 | 0.6 |
| 5 3 −2 | 1.9837 | 45.70 | 4 | 85.0 | 6.4 | 30.9 | 4.3 |
| 4 0 2 | 1.9766 | 45.87 | 2 | 97.3 | 4.2 | 25.2 | 1.4 |
| 7 3 −1 | 1.9247 | 47.18 | 4 | 62.2 | 3.2 | 25.3 | 2.7 |
| 8 2 −1 | 1.9229 | 47.23 | 4 | 85.9 | 6.1 | 6.8 | 0.2 |
| 8 0 −2 | 1.9169 | 47.39 | 2 | 58.0 | 1.4 | 14.5 | 0.5 |
| 4 0 −3 | 1.8921 | 48.05 | 2 | 75.0 | 2.2 | 10.4 | 0.2 |
| 3 1 −3 | 1.8776 | 48.44 | 4 | 41.9 | 1.4 | 26.3 | 2.8 |
| 2 4 −2 | 1.8675 | 48.72 | 4 | 65.2 | 3.3 | 24.6 | 2.5 |
| 7 3 0 | 1.8666 | 48.75 | 4 | 39.9 | 1.2 | 23.2 | 2.2 |
| 7 1 1 | 1.8610 | 48.90 | 4 | 74.2 | 4.2 | 15.3 | 0.9 |
| 4 4 1 | 1.8530 | 49.13 | 4 | 61.5 | 2.9 | 21.8 | 1.9 |
| 3 5 0 | 1.8447 | 49.36 | 4 | 91.2 | 6.2 | 9.1 | 0.3 |
| 8 2 0 | 1.8419 | 49.44 | 4 | 45.9 | 1.6 | 4.6 | 0.1 |
| 1 1 −3 | 1.8397 | 49.51 | 4 | 103.9 | 8.0 | 29.2 | 3.4 |
| 4 2 2 | 1.8341 | 49.67 | 4 | 83.5 | 5.1 | 20.0 | 1.6 |
| 6 4 −1 | 1.8319 | 49.73 | 4 | 59.1 | 2.6 | 25.4 | 2.5 |
| 9 1 −1 | 1.8271 | 49.87 | 4 | 38.7 | 1.1 | 22.1 | 1.9 |
| 0 0 3 | 1.8170 | 50.17 | 2 | 69.5 | 1.7 | 18.4 | 0.7 |
| 1 5 1 | 1.8165 | 50.18 | 4 | 47.7 | 1.6 | 34.1 | 4.5 |
| 4 4 −2 | 1.8099 | 50.38 | 4 | 103.2 | 7.6 | 32.8 | 4.1 |
| 3 5 −1 | 1.8084 | 50.42 | 4 | 53.7 | 2.1 | 18.7 | 1.3 |
| 6 4 0 | 1.8024 | 50.60 | 4 | 114.7 | 9.3 | 35.1 | 4.7 |
| 8 2 −2 | 1.7861 | 51.10 | 4 | 74.0 | 3.8 | 28.2 | 3.0 |
| 6 0 −3 | 1.7816 | 51.24 | 2 | 31.1 | 0.3 | 41.0 | 3.1 |
| 5 1 2 | 1.7778 | 51.35 | 4 | 107.0 | 7.8 | 41.4 | 6.4 |
| 7 3 −2 | 1.7672 | 51.68 | 4 | 93.2 | 5.8 | 32.4 | 3.9 |
| 4 2 −3 | 1.7660 | 51.72 | 4 | 58.7 | 2.3 | 7.2 | 0.2 |
| 9 1 0 | 1.7379 | 52.62 | 4 | 64.2 | 2.7 | 25.9 | 2.4 |
| 9 1 −2 | 1.7270 | 52.98 | 4 | 49.7 | 1.6 | 16.6 | 1.0 |
| 0 2 3 | 1.7045 | 53.74 | 4 | 82.1 | 4.1 | 24.9 | 2.1 |
| 2 4 2 | 1.7033 | 53.78 | 4 | 59.8 | 2.2 | 33.7 | 3.9 |
| 3 5 1 | 1.6921 | 54.16 | 4 | 48.1 | 1.4 | 2.9 | 0.0 |
| 5 5 −1 | 1.6792 | 54.61 | 4 | 86.7 | 4.5 | 26.8 | 2.4 |
| 7 1 −3 | 1.6781 | 54.65 | 4 | 77.5 | 3.6 | 9.6 | 0.3 |
| 6 4 −2 | 1.6772 | 54.68 | 4 | 59.9 | 2.1 | 23.0 | 1.8 |
| 6 2 −3 | 1.6752 | 54.75 | 4 | 52.8 | 1.6 | 8.6 | 0.3 |
| 2 0 3 | 1.6616 | 55.24 | 2 | 80.9 | 1.9 | 20.9 | 0.7 |
| 3 3 −3 | 1.6523 | 55.58 | 4 | 186.9 | 19.9 | 108.2 | 38.3 |
| 7 3 1 | 1.6409 | 55.99 | 4 | 210.5 | 24.9 | 115.0 | 42.8 |
| 0 6 0 | 1.6400 | 56.03 | 2 | 223.6 | 14.0 | 116.6 | 22.0 |
| 1 3 −3 | 1.6263 | 56.54 | 4 | 103.4 | 5.9 | 29.5 | 2.8 |
| 1 5 −2 | 1.6173 | 56.89 | 4 | 65.6 | 2.3 | 18.4 | 1.1 |
| 10 0 −2 | 1.6101 | 57.16 | 2 | 210.0 | 11.8 | 115.2 | 20.8 |
| 8 4 −1 | 1.5923 | 57.86 | 4 | 82.9 | 3.6 | 21.3 | 1.4 |
| 5 3 2 | 1.5830 | 58.23 | 4 | 79.8 | 3.3 | 11.8 | 0.4 |
| 2 2 3 | 1.5742 | 58.59 | 4 | 64.2 | 2.1 | 8.6 | 0.2 |
| 2 6 −1 | 1.5678 | 58.85 | 4 | 94.0 | 4.4 | 19.3 | 1.1 |
| 9 3 0 | 1.5547 | 59.40 | 4 | 100.5 | 5.0 | 26.9 | 2.1 |
| 3 1 3 | 1.5540 | 59.43 | 4 | 53.4 | 1.4 | 12.2 | 0.4 |
| 4 4 2 | 1.5408 | 59.99 | 4 | 73.6 | 2.6 | 21.7 | 1.4 |
| 10 2 −2 | 1.5303 | 60.45 | 4 | 64.5 | 2.0 | 6.8 | 0.1 |
| 9 1 1 | 1.5250 | 60.68 | 4 | 63.0 | 1.9 | 23.4 | 1.6 |
| 8 4 −2 | 1.5120 | 61.25 | 4 | 57.9 | 1.5 | 21.4 | 1.3 |
| 7 3 −3 | 1.5114 | 61.28 | 4 | 72.9 | 2.4 | 8.8 | 0.2 |
| 9 1 −3 | 1.5104 | 61.33 | 4 | 64.3 | 1.9 | 13.4 | 0.5 |
| 2 4 −3 | 1.5067 | 61.50 | 4 | 26.8 | 0.3 | 32.1 | 2.9 |
| 11 1 −1 | 1.5017 | 61.72 | 4 | 69.4 | 2.2 | 7.5 | 0.2 |
| 4 4 −3 | 1.4998 | 61.81 | 4 | 72.9 | 2.4 | 14.2 | 0.6 |
| 11 1 −2 | 1.4669 | 63.35 | 4 | 56.0 | 1.3 | 18.2 | 0.9 |
| 0 4 3 | 1.4615 | 63.61 | 4 | 71.3 | 2.1 | 27.5 | 2.0 |
| 10 0 −3 | 1.4410 | 64.63 | 2 | 90.5 | 1.7 | 34.6 | 1.6 |
| 7 5 −2 | 1.4353 | 64.92 | 4 | 69.7 | 2.0 | 11.6 | 0.3 |
| 2 6 −2 | 1.4238 | 65.51 | 4 | 64.2 | 1.6 | 11.4 | 0.3 |
| 3 3 3 | 1.4189 | 65.76 | 4 | 85.8 | 2.9 | 13.5 | 0.5 |
| 3 1 −4 | 1.4177 | 65.82 | 4 | 76.3 | 2.3 | 20.7 | 1.1 |
| 4 6 1 | 1.4173 | 65.84 | 4 | 87.0 | 3.0 | 13.4 | 0.5 |
| 5 1 −4 | 1.4101 | 66.22 | 4 | 63.7 | 1.6 | 21.6 | 1.2 |
| 8 0 2 | 1.4086 | 66.30 | 2 | 103.9 | 2.1 | 12.7 | 0.2 |
| 6 0 −4 | 1.4042 | 66.54 | 2 | 92.9 | 1.6 | 20.0 | 0.5 |
| 1 7 0 | 1.4002 | 66.75 | 4 | 42.5 | 0.7 | 23.4 | 1.4 |
| 8 4 1 | 1.3998 | 66.77 | 4 | 18.8 | 0.1 | 29.7 | 2.2 |
| 4 6 −2 | 1.3978 | 66.88 | 4 | 113.0 | 4.8 | 3.4 | 0.0 |
| 9 3 1 | 1.3967 | 66.94 | 4 | 74.8 | 2.1 | 24.5 | 1.5 |
| 6 6 0 | 1.3943 | 67.07 | 4 | 126.1 | 6.0 | 2.1 | 0.0 |
| 12 0 −1 | 1.3908 | 67.26 | 2 | 55.0 | 0.6 | 36.6 | 1.7 |
| 5 1 3 | 1.3855 | 67.55 | 4 | 77.9 | 2.2 | 9.8 | 0.2 |
| 9 3 −3 | 1.3854 | 67.56 | 4 | 107.8 | 4.3 | 13.2 | 0.4 |
| 11 3 −1 | 1.3787 | 67.93 | 4 | 121.0 | 5.4 | 7.9 | 0.2 |
| 2 4 3 | 1.3769 | 68.04 | 4 | 74.1 | 2.0 | 17.1 | 0.7 |
| 7 5 1 | 1.3651 | 68.71 | 4 | 69.0 | 1.7 | 18.3 | 0.8 |
| 0 0 4 | 1.3627 | 68.84 | 2 | 104.8 | 2.0 | 28.4 | 1.0 |
| 3 7 0 | 1.3586 | 69.08 | 4 | 72.9 | 1.9 | 14.8 | 0.5 |
| 1 5 −3 | 1.3566 | 69.19 | 4 | 90.6 | 2.9 | 28.1 | 1.9 |
| 10 2 1 | 1.3565 | 69.20 | 4 | 96.9 | 3.3 | 35.6 | 3.0 |
| 6 2 −4 | 1.3503 | 69.57 | 4 | 96.2 | 3.2 | 27.2 | 1.7 |
| 1 7 1 | 1.3472 | 69.75 | 4 | 111.8 | 4.3 | 50.5 | 6.0 |
| 10 4 −2 | 1.3472 | 69.75 | 4 | 65.9 | 1.5 | 11.3 | 0.3 |
| 2 6 2 | 1.3468 | 69.77 | 4 | 157.6 | 8.6 | 92.8 | 20.2 |

## Limits

As a test, six supercells were drawn from the harmonic phonons' own distribution of displacements, with zero-point motion. This is the rms force that the harmonic constants miss in them, as a share of the whole, at the first of 100, 300 and 600 K where it passes 40%. A large share need not shift an element's mean frequency much.

| T (K) | All atoms of F1 | O | Na | V | Sb | Ta |
| --- | --- | --- | --- | --- | --- | --- |
| 600 | 36% | 38% | 43% | 26% | 25% | 23% |

Texture, absorption, anomalous scattering and diffuse scattering are left out. Each ordering is periodic, so lines that come only from its order would be weaker, broader or absent in a disordered sample. For Na in F1 43% of the rms force isn't harmonic at 600 K, so that element's motion is rough from there. No separate long-range electric term is added to the phonons, so the splitting of longitudinal from transverse optical modes is missing at Γ and rough near it.
